# Valence photoemission: Sc5Sb2H21, polymorph S11 (part 2 of 2)

Calculated with VASP (r²SCAN).

The nominal charges in Sc5Sb2H21 are Sc +3, Sb +3 and H -1.

## Sc5Sb2H21, polymorph S11

The peaks at 1.5 keV are below. A peak's place in LAK is the energy that has the same share of the electrons above it.

| Phase | Binding energy (eV) | In LAK (eV) | Height (b/eV per atom) | Made of |
| --- | --- | --- | --- | --- |
| S11 | 1.9 ± 0.1 | 2.0 | 48.9 | Sb p 83% |
| S11 | 4.4 ± 0.2 | 4.6 | 34.5 | Sb p 51%, Sc p 16%, Sb d 11% |
| S11 | 9.2 ± 0.2 | 9.4 | 32.4 | Sb s 83% |
| S11 | 10.8 ± 0.2 | 11.0 | 39 | Sb s 92% |
| S11 | 29.7 ± 0.5 | 30.2 | 5540 | Sb d 76%, Sc p 24% |

## ScH3, a competing phase

In r²SCAN, on a 6×6×5 mesh, the highest filled level is at 5.0954 eV. The settings and the last cycles are below, and then, as a sample of VASP's projections, those of the highest filled band at the first k-point. The atoms are 18 H, 6 Sc, in that order.

```
ENCUT = 500
ISMEAR = 0
SIGMA = 0.03
METAGGA = R2SCAN
LORBIT = 1
RWIGS = 0.6 1.45

       N       E                     dE             d eps       ncg     rms          rms(c)
DAV:   6    -0.159679370293E+03    0.62232E-04   -0.36123E-04  4752   0.175E-01    0.112E-02
DAV:   7    -0.159679367453E+03    0.28404E-05   -0.18768E-05  3328   0.568E-02
   1 F= -.15967937E+03 E0= -.15967937E+03  d E =-.105908E-16

band    42 # energy    4.83665022 # occ.  2.00000000
ion      s     py     pz     px    dxy    dyz    dz2    dxz  x2-y2  fy3x2   fxyz   fyz2    fz3   fxz2   fzx2    fx3    tot
    1  0.006  0.000  0.000  0.000  0.000  0.000  0.000  0.000  0.000  0.000  0.000  0.000  0.000  0.000  0.000  0.000  0.007
    2  0.006  0.000  0.000  0.001  0.000  0.000  0.000  0.000  0.000  0.000  0.000  0.000  0.000  0.000  0.000  0.000  0.007
    3  0.006  0.001  0.000  0.000  0.000  0.000  0.000  0.000  0.000  0.000  0.000  0.000  0.000  0.000  0.000  0.000  0.007
    4  0.006  0.001  0.000  0.000  0.000  0.000  0.000  0.000  0.000  0.000  0.000  0.000  0.000  0.000  0.000  0.000  0.007
    5  0.006  0.000  0.000  0.000  0.000  0.000  0.000  0.000  0.000  0.000  0.000  0.000  0.000  0.000  0.000  0.000  0.007
    6  0.006  0.000  0.000  0.001  0.000  0.000  0.000  0.000  0.000  0.000  0.000  0.000  0.000  0.000  0.000  0.000  0.007
    7  0.014  0.000  0.000  0.000  0.000  0.000  0.000  0.000  0.000  0.000  0.000  0.000  0.000  0.000  0.000  0.000  0.014
    8  0.014  0.000  0.000  0.000  0.000  0.000  0.000  0.000  0.000  0.000  0.000  0.000  0.000  0.000  0.000  0.000  0.014
    9  0.014  0.000  0.000  0.000  0.000  0.000  0.000  0.000  0.000  0.000  0.000  0.000  0.000  0.000  0.000  0.000  0.014
   10  0.014  0.000  0.000  0.000  0.000  0.000  0.000  0.000  0.000  0.000  0.000  0.000  0.000  0.000  0.000  0.000  0.014
   11  0.014  0.000  0.000  0.000  0.000  0.000  0.000  0.000  0.000  0.000  0.000  0.000  0.000  0.000  0.000  0.000  0.014
   12  0.014  0.000  0.000  0.000  0.000  0.000  0.000  0.000  0.000  0.000  0.000  0.000  0.000  0.000  0.000  0.000  0.014
   13  0.000  0.000  0.001  0.000  0.000  0.000  0.000  0.000  0.000  0.000  0.000  0.000  0.000  0.000  0.000  0.000  0.001
   14  0.002  0.000  0.002  0.000  0.000  0.000  0.000  0.000  0.000  0.000  0.000  0.000  0.000  0.000  0.000  0.000  0.004
   15  0.005  0.000  0.000  0.000  0.000  0.000  0.000  0.000  0.000  0.000  0.000  0.000  0.000  0.000  0.000  0.000  0.005
   16  0.005  0.000  0.000  0.000  0.000  0.000  0.000  0.000  0.000  0.000  0.000  0.000  0.000  0.000  0.000  0.000  0.005
   17  0.000  0.000  0.001  0.000  0.000  0.000  0.000  0.000  0.000  0.000  0.000  0.000  0.000  0.000  0.000  0.000  0.001
   18  0.002  0.000  0.002  0.000  0.000  0.000  0.000  0.000  0.000  0.000  0.000  0.000  0.000  0.000  0.000  0.000  0.004
   19  0.000  0.001  0.000  0.000  0.001  0.010  0.014  0.044  0.003  0.000  0.000  0.000  0.002  0.000  0.000  0.000  0.076
   20  0.000  0.001  0.000  0.000  0.004  0.054  0.014  0.000  0.000  0.000  0.000  0.000  0.002  0.000  0.000  0.000  0.076
   21  0.000  0.000  0.000  0.001  0.001  0.017  0.014  0.037  0.003  0.000  0.000  0.000  0.002  0.000  0.000  0.000  0.076
   22  0.000  0.001  0.000  0.000  0.001  0.010  0.014  0.044  0.003  0.000  0.000  0.000  0.002  0.000  0.000  0.000  0.076
   23  0.000  0.001  0.000  0.000  0.004  0.054  0.014  0.000  0.000  0.000  0.000  0.000  0.002  0.000  0.000  0.000  0.076
   24  0.000  0.000  0.000  0.001  0.001  0.017  0.014  0.037  0.003  0.000  0.000  0.000  0.002  0.000  0.000  0.000  0.076
tot    0.134  0.008  0.007  0.008  0.012  0.161  0.083  0.161  0.012  0.000  0.000  0.000  0.011  0.000  0.000  0.002  0.600
```

In LAK, on a 6×6×5 mesh, the highest filled level is at 5.2181 eV. The settings and the last cycles are below, and then, as a sample of VASP's projections, those of the highest filled band at the first k-point. The atoms are 18 H, 6 Sc, in that order.

```
ENCUT = 500
ISMEAR = 0
SIGMA = 0.03
METAGGA = LAK
LORBIT = 1
RWIGS = 0.6 1.45

       N       E                     dE             d eps       ncg     rms          rms(c)
DAV:   7    -0.979401229874E+02   -0.23629E-04   -0.26731E-04  4224   0.119E-01    0.123E-02
DAV:   8    -0.979401201542E+02    0.28332E-05   -0.12000E-05  3264   0.590E-02
   1 F= -.97940120E+02 E0= -.97940120E+02  d E =-.244214E-21

band    42 # energy    5.04930305 # occ.  2.00000000
ion      s     py     pz     px    dxy    dyz    dz2    dxz  x2-y2  fy3x2   fxyz   fyz2    fz3   fxz2   fzx2    fx3    tot
    1  0.008  0.000  0.000  0.000  0.000  0.000  0.000  0.000  0.000  0.000  0.000  0.000  0.000  0.000  0.000  0.000  0.009
    2  0.008  0.000  0.000  0.001  0.000  0.000  0.000  0.000  0.000  0.000  0.000  0.000  0.000  0.000  0.000  0.000  0.009
    3  0.008  0.001  0.000  0.000  0.000  0.000  0.000  0.000  0.000  0.000  0.000  0.000  0.000  0.000  0.000  0.000  0.009
    4  0.008  0.001  0.000  0.000  0.000  0.000  0.000  0.000  0.000  0.000  0.000  0.000  0.000  0.000  0.000  0.000  0.009
    5  0.008  0.000  0.000  0.000  0.000  0.000  0.000  0.000  0.000  0.000  0.000  0.000  0.000  0.000  0.000  0.000  0.009
    6  0.008  0.000  0.000  0.001  0.000  0.000  0.000  0.000  0.000  0.000  0.000  0.000  0.000  0.000  0.000  0.000  0.009
    7  0.016  0.000  0.000  0.000  0.000  0.000  0.000  0.000  0.000  0.000  0.000  0.000  0.000  0.000  0.000  0.000  0.016
    8  0.016  0.000  0.000  0.000  0.000  0.000  0.000  0.000  0.000  0.000  0.000  0.000  0.000  0.000  0.000  0.000  0.016
    9  0.016  0.000  0.000  0.000  0.000  0.000  0.000  0.000  0.000  0.000  0.000  0.000  0.000  0.000  0.000  0.000  0.016
   10  0.016  0.000  0.000  0.000  0.000  0.000  0.000  0.000  0.000  0.000  0.000  0.000  0.000  0.000  0.000  0.000  0.016
   11  0.016  0.000  0.000  0.000  0.000  0.000  0.000  0.000  0.000  0.000  0.000  0.000  0.000  0.000  0.000  0.000  0.016
   12  0.016  0.000  0.000  0.000  0.000  0.000  0.000  0.000  0.000  0.000  0.000  0.000  0.000  0.000  0.000  0.000  0.016
   13  0.000  0.000  0.001  0.000  0.000  0.000  0.000  0.000  0.000  0.000  0.000  0.000  0.000  0.000  0.000  0.000  0.001
   14  0.002  0.000  0.002  0.000  0.000  0.000  0.000  0.000  0.000  0.000  0.000  0.000  0.000  0.000  0.000  0.000  0.003
   15  0.005  0.000  0.000  0.000  0.000  0.000  0.000  0.000  0.000  0.000  0.000  0.000  0.000  0.000  0.000  0.000  0.005
   16  0.005  0.000  0.000  0.000  0.000  0.000  0.000  0.000  0.000  0.000  0.000  0.000  0.000  0.000  0.000  0.000  0.005
   17  0.000  0.000  0.001  0.000  0.000  0.000  0.000  0.000  0.000  0.000  0.000  0.000  0.000  0.000  0.000  0.000  0.001
   18  0.002  0.000  0.002  0.000  0.000  0.000  0.000  0.000  0.000  0.000  0.000  0.000  0.000  0.000  0.000  0.000  0.003
   19  0.000  0.001  0.000  0.000  0.000  0.010  0.012  0.042  0.003  0.000  0.000  0.000  0.002  0.000  0.000  0.000  0.072
   20  0.000  0.001  0.000  0.000  0.003  0.052  0.012  0.000  0.000  0.000  0.000  0.000  0.002  0.000  0.000  0.000  0.072
   21  0.000  0.000  0.000  0.001  0.001  0.016  0.012  0.035  0.002  0.000  0.000  0.000  0.002  0.000  0.000  0.000  0.072
   22  0.000  0.001  0.000  0.000  0.000  0.010  0.012  0.042  0.003  0.000  0.000  0.000  0.002  0.000  0.000  0.000  0.072
   23  0.000  0.001  0.000  0.000  0.003  0.052  0.012  0.000  0.000  0.000  0.000  0.000  0.002  0.000  0.000  0.000  0.072
   24  0.000  0.000  0.000  0.001  0.001  0.016  0.012  0.035  0.002  0.000  0.000  0.000  0.002  0.000  0.000  0.000  0.072
tot    0.155  0.008  0.007  0.008  0.011  0.156  0.072  0.156  0.011  0.000  0.000  0.000  0.014  0.000  0.000  0.002  0.600
```

The filled states of r²SCAN, per eV and atom, summed from VASP's projections with a Gaussian of standard deviation 0.15 eV, and the two spectra in barns per eV and atom, are below. Rows with next to no filled states are left out.

| Binding energy (eV) | H s | Sc s | Sc p | Sc d | Sc f | At 1.5 keV | At 6 keV |
| --- | --- | --- | --- | --- | --- | --- | --- |
| -0.2 | 0.000 | 0.000 | 0.000 | 0.001 | 0.000 | 0.164 | 0.00084 |
| 0.0 | 0.003 | 0.000 | 0.000 | 0.004 | 0.000 | 0.465 | 0.00248 |
| 0.2 | 0.009 | 0.000 | 0.000 | 0.013 | 0.001 | 0.857 | 0.00474 |
| 0.4 | 0.012 | 0.000 | 0.000 | 0.015 | 0.002 | 1.14 | 0.00659 |
| 0.6 | 0.012 | 0.000 | 0.000 | 0.014 | 0.002 | 1.32 | 0.00828 |
| 0.8 | 0.016 | 0.000 | 0.000 | 0.018 | 0.002 | 1.56 | 0.0108 |
| 1.0 | 0.018 | 0.000 | 0.000 | 0.021 | 0.002 | 1.95 | 0.015 |
| 1.2 | 0.023 | 0.000 | 0.001 | 0.026 | 0.002 | 2.5 | 0.021 |
| 1.4 | 0.032 | 0.000 | 0.001 | 0.036 | 0.003 | 2.98 | 0.0267 |
| 1.6 | 0.029 | 0.000 | 0.001 | 0.032 | 0.003 | 3.18 | 0.0297 |
| 1.8 | 0.024 | 0.000 | 0.001 | 0.027 | 0.002 | 3.64 | 0.0351 |
| 2.0 | 0.042 | 0.001 | 0.002 | 0.047 | 0.003 | 4.76 | 0.0477 |
| 2.2 | 0.050 | 0.001 | 0.003 | 0.056 | 0.004 | 6.07 | 0.063 |
| 2.4 | 0.053 | 0.001 | 0.004 | 0.058 | 0.004 | 7.48 | 0.0805 |
| 2.6 | 0.067 | 0.001 | 0.005 | 0.071 | 0.004 | 9.63 | 0.108 |
| 2.8 | 0.084 | 0.002 | 0.008 | 0.086 | 0.004 | 12.9 | 0.152 |
| 3.0 | 0.110 | 0.002 | 0.013 | 0.106 | 0.005 | 17.2 | 0.211 |
| 3.2 | 0.131 | 0.003 | 0.021 | 0.114 | 0.005 | 20.7 | 0.263 |
| 3.4 | 0.126 | 0.003 | 0.023 | 0.105 | 0.004 | 21.6 | 0.278 |
| 3.6 | 0.106 | 0.002 | 0.020 | 0.089 | 0.003 | 19.9 | 0.259 |
| 3.8 | 0.084 | 0.002 | 0.017 | 0.067 | 0.002 | 17.8 | 0.238 |
| 4.0 | 0.073 | 0.002 | 0.017 | 0.054 | 0.002 | 17.4 | 0.244 |
| 4.2 | 0.081 | 0.003 | 0.021 | 0.057 | 0.002 | 18.4 | 0.274 |
| 4.4 | 0.083 | 0.004 | 0.023 | 0.055 | 0.001 | 19.2 | 0.296 |
| 4.6 | 0.063 | 0.003 | 0.021 | 0.033 | 0.001 | 19.2 | 0.303 |
| 4.8 | 0.069 | 0.003 | 0.027 | 0.027 | 0.001 | 19.3 | 0.32 |
| 5.0 | 0.062 | 0.004 | 0.025 | 0.021 | 0.001 | 18.9 | 0.339 |
| 5.2 | 0.048 | 0.005 | 0.018 | 0.015 | 0.000 | 17.5 | 0.357 |
| 5.4 | 0.047 | 0.008 | 0.015 | 0.015 | 0.000 | 16.2 | 0.375 |
| 5.6 | 0.037 | 0.008 | 0.011 | 0.012 | 0.000 | 15.4 | 0.393 |
| 5.8 | 0.038 | 0.009 | 0.011 | 0.011 | 0.000 | 15.7 | 0.427 |
| 6.0 | 0.041 | 0.012 | 0.012 | 0.011 | 0.000 | 16.5 | 0.467 |
| 6.2 | 0.039 | 0.012 | 0.012 | 0.009 | 0.000 | 16.3 | 0.477 |
| 6.4 | 0.031 | 0.011 | 0.009 | 0.006 | 0.000 | 15.2 | 0.461 |
| 6.6 | 0.029 | 0.011 | 0.008 | 0.005 | 0.000 | 14.4 | 0.451 |
| 6.8 | 0.028 | 0.012 | 0.008 | 0.004 | 0.000 | 13.8 | 0.443 |
| 7.0 | 0.024 | 0.011 | 0.006 | 0.003 | 0.000 | 13 | 0.427 |
| 7.2 | 0.023 | 0.011 | 0.006 | 0.002 | 0.000 | 12.4 | 0.417 |
| 7.4 | 0.022 | 0.011 | 0.006 | 0.002 | 0.000 | 11.7 | 0.4 |
| 7.6 | 0.018 | 0.010 | 0.004 | 0.001 | 0.000 | 10.5 | 0.366 |
| 7.8 | 0.014 | 0.008 | 0.003 | 0.001 | 0.000 | 9.62 | 0.344 |
| 8.0 | 0.017 | 0.010 | 0.003 | 0.001 | 0.000 | 9.3 | 0.34 |
| 8.2 | 0.015 | 0.010 | 0.003 | 0.000 | 0.000 | 8.42 | 0.313 |
| 8.4 | 0.009 | 0.006 | 0.001 | 0.000 | 0.000 | 7.16 | 0.272 |
| 8.6 | 0.011 | 0.008 | 0.001 | 0.000 | 0.000 | 6.47 | 0.251 |
| 8.8 | 0.009 | 0.007 | 0.001 | 0.000 | 0.000 | 5.67 | 0.224 |
| 9.0 | 0.006 | 0.005 | 0.000 | 0.000 | 0.000 | 4.39 | 0.176 |
| 9.2 | 0.005 | 0.004 | 0.000 | 0.000 | 0.000 | 3.04 | 0.124 |
| 9.4 | 0.002 | 0.002 | 0.000 | 0.000 | 0.000 | 1.72 | 0.0706 |
| 9.6 | 0.000 | 0.000 | 0.000 | 0.000 | 0.000 | 0.682 | 0.0282 |
| 28.2 | 0.000 | 0.000 | 0.008 | 0.000 | 0.000 | 284 | 3.75 |
| 28.4 | 0.000 | 0.000 | 0.263 | 0.000 | 0.000 | 1100 | 14.5 |
| 28.6 | 0.001 | 0.000 | 1.891 | 0.000 | 0.000 | 2420 | 32 |
| 28.8 | 0.004 | 0.000 | 3.248 | 0.000 | 0.000 | 3070 | 40.5 |
| 29.0 | 0.003 | 0.000 | 1.575 | 0.000 | 0.000 | 2250 | 29.8 |
| 29.2 | 0.001 | 0.000 | 0.212 | 0.000 | 0.000 | 963 | 12.7 |
| 29.4 | 0.000 | 0.000 | 0.007 | 0.000 | 0.000 | 238 | 3.15 |

The peaks at 1.5 keV are below. A peak's place in LAK is the energy that has the same share of the electrons above it.

| Phase | Binding energy (eV) | In LAK (eV) | Height (b/eV per atom) | Made of |
| --- | --- | --- | --- | --- |
| ScH3 | 3.4 ± <0.1 | 3.4 | 21.6 | Sc p 57%, Sc d 29% |
| ScH3 | 4.8 ± 0.1 | 4.9 | 19.3 | Sc p 74%, Sc s 14% |
| ScH3 | 28.8 ± 0.4 | 29.2 | 3070 | Sc p 100% |

## H2, a competing phase

In r²SCAN, on a 8×8×6 mesh, the highest filled level is at -8.9462 eV. The settings and the last cycles are below, and then, as a sample of VASP's projections, those of the highest filled band at the first k-point. The atoms are 4 H, in that order.

```
ENCUT = 500
ISMEAR = 0
SIGMA = 0.03
METAGGA = R2SCAN
LORBIT = 1
RWIGS = 0.6

       N       E                     dE             d eps       ncg     rms          rms(c)
DAV:   4    -0.137834629261E+02    0.42379E-05   -0.27272E-06  1990   0.124E-02    0.235E-03
DAV:   5    -0.137834605639E+02    0.23622E-05   -0.71568E-07  1742   0.595E-03
   1 F= -.13783461E+02 E0= -.13783461E+02  d E =-.100235E-11

band     2 # energy   -8.98503715 # occ.  2.00000000
ion      s     py     pz     px    dxy    dyz    dz2    dxz  x2-y2    tot
    1  0.152  0.003  0.003  0.000  0.000  0.001  0.000  0.000  0.000  0.159
    2  0.152  0.003  0.003  0.000  0.000  0.001  0.000  0.000  0.000  0.159
    3  0.152  0.003  0.003  0.000  0.000  0.001  0.000  0.000  0.000  0.159
    4  0.152  0.003  0.003  0.000  0.000  0.001  0.000  0.000  0.000  0.159
tot    0.607  0.012  0.012  0.000  0.000  0.003  0.000  0.000  0.001  0.635
```

In LAK, on a 8×8×6 mesh, the highest filled level is at -9.0466 eV. The settings and the last cycles are below, and then, as a sample of VASP's projections, those of the highest filled band at the first k-point. The atoms are 4 H, in that order.

```
ENCUT = 500
ISMEAR = 0
SIGMA = 0.03
METAGGA = LAK
LORBIT = 1
RWIGS = 0.6

       N       E                     dE             d eps       ncg     rms          rms(c)
DAV:   4    -0.139257878357E+02    0.34303E-04   -0.13307E-05  1752   0.291E-02    0.568E-03
DAV:   5    -0.139257897160E+02   -0.18803E-05   -0.71585E-06  1716   0.189E-02
   1 F= -.13925790E+02 E0= -.13925790E+02  d E =-.166074E-17

band     2 # energy   -9.08659708 # occ.  2.00000000
ion      s     py     pz     px    dxy    dyz    dz2    dxz  x2-y2    tot
    1  0.152  0.003  0.003  0.000  0.000  0.001  0.000  0.000  0.000  0.159
    2  0.152  0.003  0.003  0.000  0.000  0.001  0.000  0.000  0.000  0.159
    3  0.152  0.003  0.003  0.000  0.000  0.001  0.000  0.000  0.000  0.159
    4  0.152  0.003  0.003  0.000  0.000  0.001  0.000  0.000  0.000  0.159
tot    0.607  0.012  0.013  0.000  0.000  0.002  0.000  0.000  0.001  0.635
```

The filled states of r²SCAN, per eV and atom, summed from VASP's projections with a Gaussian of standard deviation 0.15 eV, and the two spectra in barns per eV and atom, are below. Rows with next to no filled states are left out.

| Binding energy (eV) | H s | H p | At 1.5 keV | At 6 keV |
| --- | --- | --- | --- | --- |
| -0.4 | 0.002 | 0.000 | 0.259 | 0.00232 |
| -0.2 | 0.049 | 0.002 | 1.01 | 0.009 |
| 0.0 | 0.318 | 0.013 | 2.37 | 0.0212 |
| 0.2 | 0.606 | 0.024 | 3.58 | 0.032 |
| 0.4 | 0.581 | 0.022 | 3.78 | 0.0338 |
| 0.6 | 0.422 | 0.016 | 3.1 | 0.0277 |
| 0.8 | 0.261 | 0.010 | 2.2 | 0.0197 |
| 1.0 | 0.196 | 0.007 | 1.53 | 0.0137 |
| 1.2 | 0.133 | 0.005 | 1.09 | 0.00976 |
| 1.4 | 0.104 | 0.004 | 0.796 | 0.00713 |
| 1.6 | 0.077 | 0.003 | 0.572 | 0.00512 |
| 1.8 | 0.048 | 0.002 | 0.369 | 0.0033 |
| 2.0 | 0.022 | 0.001 | 0.194 | 0.00174 |
| 2.2 | 0.004 | 0.000 | 0.0746 | 0.000668 |

The peaks at 1.5 keV are below. A peak's place in LAK is the energy that has the same share of the electrons above it.

| Phase | Binding energy (eV) | In LAK (eV) | Height (b/eV per atom) | Made of |
| --- | --- | --- | --- | --- |
| H2 | 0.3 ± <0.1 | 0.3 | 3.82 | H s 100% |

## Sb, a competing phase

In r²SCAN, on a 12×10×10 mesh, the Fermi level is at 5.1094 eV. The settings and the last cycles are below, and then, as a sample of VASP's projections, those of the highest filled band at the first k-point. The atoms are 2 Sb, in that order.

```
ENCUT = 500
ISMEAR = 0
SIGMA = 0.1
METAGGA = R2SCAN
LORBIT = 1
RWIGS = 1.39

       N       E                     dE             d eps       ncg     rms          rms(c)
DAV:   7    -0.514552616373E+02    0.38797E-05   -0.11923E-06 19340   0.348E-02    0.162E-03
DAV:   8    -0.514552626811E+02   -0.10439E-05   -0.63106E-07 16856   0.600E-02
   1 F= -.51455263E+02 E0= -.51454928E+02  d E =-.669845E-03

band    15 # energy    3.08046120 # occ.  2.00000000
ion      s     py     pz     px    dxy    dyz    dz2    dxz  x2-y2  fy3x2   fxyz   fyz2    fz3   fxz2   fzx2    fx3    tot
    1  0.000  0.032  0.000  0.237  0.003  0.000  0.000  0.001  0.000  0.000  0.004  0.000  0.000  0.001  0.000  0.000  0.279
    2  0.000  0.032  0.000  0.237  0.003  0.000  0.000  0.001  0.000  0.000  0.004  0.000  0.000  0.001  0.000  0.000  0.279
tot    0.000  0.065  0.000  0.474  0.005  0.000  0.000  0.003  0.001  0.000  0.007  0.000  0.000  0.001  0.001  0.000  0.558
```

In LAK, on a 12×10×10 mesh, the Fermi level is at 5.5552 eV. The settings and the last cycles are below, and then, as a sample of VASP's projections, those of the highest filled band at the first k-point. The atoms are 2 Sb, in that order.

```
ENCUT = 500
ISMEAR = 0
SIGMA = 0.1
METAGGA = LAK
LORBIT = 1
RWIGS = 1.39

       N       E                     dE             d eps       ncg     rms          rms(c)
DAV:  20     0.574610363257E+02   -0.42370E-05   -0.15244E-07 13634   0.109E-02    0.170E-03
DAV:  21     0.574610373117E+02    0.98597E-06   -0.74220E-08 13490   0.150E-02
   1 F= 0.57461037E+02 E0= 0.57461452E+02  d E =-.829304E-03

band    15 # energy    3.42409485 # occ.  2.00000000
ion      s     py     pz     px    dxy    dyz    dz2    dxz  x2-y2  fy3x2   fxyz   fyz2    fz3   fxz2   fzx2    fx3    tot
    1  0.000  0.259  0.000  0.007  0.000  0.002  0.000  0.000  0.003  0.000  0.000  0.001  0.000  0.000  0.004  0.000  0.276
    2  0.000  0.259  0.000  0.007  0.000  0.002  0.000  0.000  0.003  0.000  0.000  0.001  0.000  0.000  0.004  0.000  0.276
tot    0.000  0.519  0.000  0.014  0.000  0.003  0.000  0.000  0.006  0.000  0.000  0.002  0.000  0.000  0.008  0.000  0.552
```

The filled states of r²SCAN, per eV and atom, summed from VASP's projections with a Gaussian of standard deviation 0.15 eV, and the two spectra in barns per eV and atom, are below. Rows with next to no filled states are left out.

| Binding energy (eV) | Sb s | Sb p | Sb d | At 1.5 keV | At 6 keV |
| --- | --- | --- | --- | --- | --- |
| -0.2 | 0.001 | 0.003 | 0.000 | 11 | 0.489 |
| 0.0 | 0.005 | 0.013 | 0.001 | 30.3 | 1.34 |
| 0.2 | 0.010 | 0.033 | 0.002 | 65.3 | 2.87 |
| 0.4 | 0.019 | 0.074 | 0.005 | 114 | 4.98 |
| 0.6 | 0.026 | 0.114 | 0.007 | 166 | 7.21 |
| 0.8 | 0.030 | 0.145 | 0.008 | 213 | 9.22 |
| 1.0 | 0.034 | 0.178 | 0.010 | 255 | 11 |
| 1.2 | 0.037 | 0.205 | 0.011 | 291 | 12.6 |
| 1.4 | 0.039 | 0.233 | 0.012 | 323 | 13.9 |
| 1.6 | 0.036 | 0.256 | 0.013 | 350 | 14.9 |
| 1.8 | 0.032 | 0.272 | 0.013 | 377 | 16 |
| 2.0 | 0.031 | 0.312 | 0.014 | 411 | 17.4 |
| 2.2 | 0.034 | 0.351 | 0.016 | 438 | 18.6 |
| 2.4 | 0.034 | 0.353 | 0.015 | 439 | 18.6 |
| 2.6 | 0.027 | 0.312 | 0.013 | 419 | 17.8 |
| 2.8 | 0.024 | 0.314 | 0.013 | 406 | 17.2 |
| 3.0 | 0.025 | 0.327 | 0.012 | 403 | 17.1 |
| 3.2 | 0.023 | 0.317 | 0.011 | 395 | 16.9 |
| 3.4 | 0.020 | 0.310 | 0.010 | 387 | 16.5 |
| 3.6 | 0.019 | 0.317 | 0.010 | 377 | 16.1 |
| 3.8 | 0.016 | 0.306 | 0.009 | 356 | 15.3 |
| 4.0 | 0.014 | 0.272 | 0.008 | 321 | 13.8 |
| 4.2 | 0.013 | 0.226 | 0.006 | 280 | 12.1 |
| 4.4 | 0.011 | 0.202 | 0.006 | 246 | 10.6 |
| 4.6 | 0.010 | 0.182 | 0.005 | 218 | 9.46 |
| 4.8 | 0.009 | 0.162 | 0.004 | 198 | 8.64 |
| 5.0 | 0.010 | 0.161 | 0.003 | 184 | 8.12 |
| 5.2 | 0.010 | 0.146 | 0.002 | 168 | 7.57 |
| 5.4 | 0.021 | 0.126 | 0.001 | 140 | 6.53 |
| 5.6 | 0.025 | 0.070 | 0.001 | 96.5 | 4.72 |
| 5.8 | 0.014 | 0.016 | 0.000 | 54.7 | 2.89 |
| 6.0 | 0.021 | 0.003 | 0.000 | 36.9 | 2.23 |
| 6.2 | 0.038 | 0.004 | 0.000 | 38.9 | 2.51 |
| 6.4 | 0.041 | 0.004 | 0.000 | 43.6 | 2.84 |
| 6.6 | 0.037 | 0.004 | 0.000 | 48 | 3.12 |
| 6.8 | 0.047 | 0.005 | 0.000 | 58.1 | 3.77 |
| 7.0 | 0.066 | 0.008 | 0.001 | 73.3 | 4.74 |
| 7.2 | 0.078 | 0.009 | 0.001 | 87.4 | 5.65 |
| 7.4 | 0.083 | 0.009 | 0.001 | 100 | 6.46 |
| 7.6 | 0.098 | 0.011 | 0.001 | 117 | 7.54 |
| 7.8 | 0.117 | 0.013 | 0.001 | 142 | 9.14 |
| 8.0 | 0.152 | 0.016 | 0.002 | 174 | 11.2 |
| 8.2 | 0.177 | 0.018 | 0.002 | 210 | 13.4 |
| 8.4 | 0.211 | 0.021 | 0.003 | 249 | 15.9 |
| 8.6 | 0.252 | 0.025 | 0.004 | 292 | 18.7 |
| 8.8 | 0.296 | 0.028 | 0.004 | 330 | 21.1 |
| 9.0 | 0.329 | 0.031 | 0.004 | 339 | 21.7 |
| 9.2 | 0.268 | 0.025 | 0.003 | 309 | 19.8 |
| 9.4 | 0.223 | 0.021 | 0.003 | 262 | 16.8 |
| 9.6 | 0.192 | 0.019 | 0.002 | 214 | 13.7 |
| 9.8 | 0.143 | 0.014 | 0.002 | 163 | 10.5 |
| 10.0 | 0.082 | 0.007 | 0.001 | 128 | 8.27 |
| 10.2 | 0.090 | 0.006 | 0.001 | 141 | 9.12 |
| 10.4 | 0.172 | 0.011 | 0.002 | 210 | 13.6 |
| 10.6 | 0.298 | 0.019 | 0.004 | 292 | 19 |
| 10.8 | 0.334 | 0.021 | 0.004 | 334 | 21.8 |
| 11.0 | 0.297 | 0.019 | 0.003 | 325 | 21.2 |
| 11.2 | 0.267 | 0.017 | 0.002 | 294 | 19.3 |
| 11.4 | 0.232 | 0.015 | 0.002 | 263 | 17.3 |
| 11.6 | 0.222 | 0.013 | 0.001 | 238 | 15.8 |
| 11.8 | 0.202 | 0.011 | 0.001 | 212 | 14.1 |
| 12.0 | 0.168 | 0.009 | 0.001 | 184 | 12.3 |
| 12.2 | 0.148 | 0.007 | 0.000 | 157 | 10.5 |
| 12.4 | 0.125 | 0.005 | 0.000 | 133 | 8.97 |
| 12.6 | 0.108 | 0.003 | 0.000 | 110 | 7.44 |
| 12.8 | 0.084 | 0.002 | 0.000 | 85 | 5.77 |
| 13.0 | 0.058 | 0.001 | 0.000 | 57.2 | 3.9 |
| 13.2 | 0.024 | 0.000 | 0.000 | 30.3 | 2.07 |
| 13.4 | 0.004 | 0.000 | 0.000 | 11.3 | 0.771 |
| 29.6 | 0.000 | 0.000 | 0.028 | 4790 | 66 |
| 29.8 | 0.000 | 0.000 | 1.257 | 20100 | 278 |
| 30.0 | 0.000 | 0.000 | 11.595 | 47500 | 655 |
| 30.2 | 0.001 | 0.000 | 23.721 | 63200 | 871 |
| 30.4 | 0.000 | 0.000 | 11.468 | 47400 | 654 |
| 30.6 | 0.000 | 0.000 | 1.333 | 20200 | 278 |
| 30.8 | 0.000 | 0.000 | 0.035 | 4850 | 66.8 |

The peaks at 1.5 keV are below. A peak's place in LAK is the energy that has the same share of the electrons above it.

| Phase | Binding energy (eV) | In LAK (eV) | Height (b/eV per atom) | Made of |
| --- | --- | --- | --- | --- |
| Sb | 2.3 ± 0.1 | 2.4 | 443 | Sb p 78%, Sb d 14% |
| Sb | 8.9 ± 0.1 | 9.0 | 339 | Sb s 87% |
| Sb | 10.9 ± 0.2 | 11.1 | 334 | Sb s 90% |
| Sb | 30.2 ± 0.4 | 30.6 | 63200 | Sb d 100% |

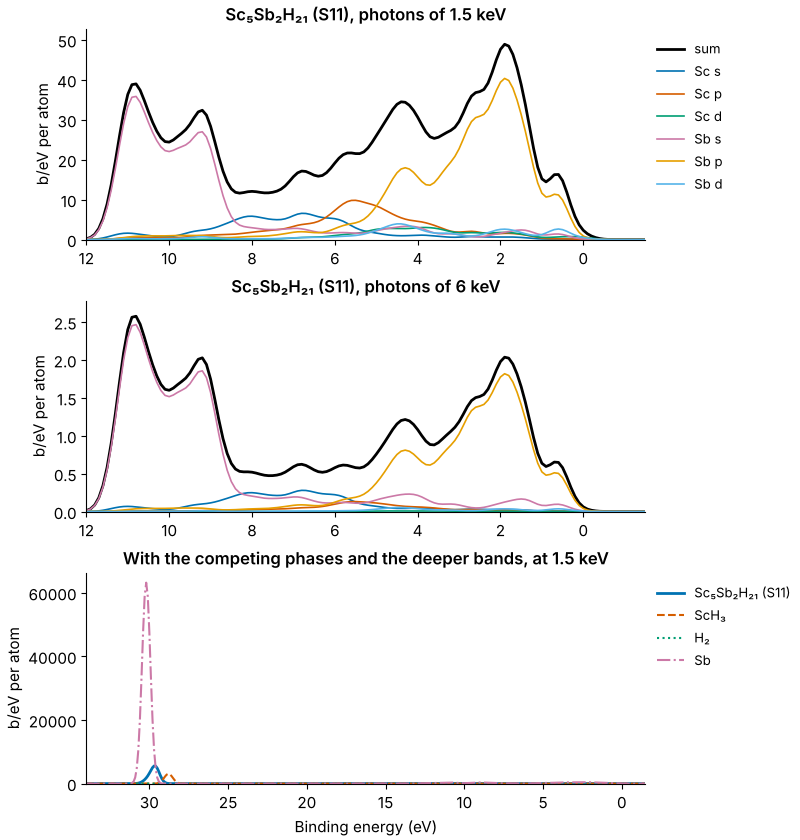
The valence photoemission of Sc5Sb2H21 (S11) in r²SCAN without spin–orbit coupling, by orbital at two photon energies, and beside its competing phases. Each crystal's energies are counted from its own valence top, or Fermi level if it has no gap, and lines are drawn 0.6 eV wide. The first two panels are scaled to the upper band, so a deeper peak may run off them.

## Wall times

Each is the whole time from the start to the converged result. Like runs can differ several times over from one machine to another.

```
VASP, r²SCAN, valence states, Sc5Sb2H21 (S11), 56 atoms, 500 eV, 6×6×3 k-points: 33.4 min on 16 virtual CPU cores (AMD EPYC)
VASP, LAK, valence states, Sc5Sb2H21 (S11), 56 atoms, 500 eV, 6×6×3 k-points: 43.5 min on 16 virtual CPU cores (AMD EPYC)
VASP, r²SCAN, valence states, ScH3, 24 atoms, 500 eV, 6×6×5 k-points: 1.1 min on 16 virtual CPU cores (AMD EPYC)
VASP, LAK, valence states, ScH3, 24 atoms, 500 eV, 6×6×5 k-points: 1.1 min on 16 virtual CPU cores (AMD EPYC)
VASP, r²SCAN, valence states, H2, 4 atoms, 500 eV, 8×8×6 k-points: 0.12 min on 16 virtual CPU cores (AMD EPYC)
VASP, LAK, valence states, H2, 4 atoms, 500 eV, 8×8×6 k-points: 0.22 min on 16 virtual CPU cores (AMD EPYC)
VASP, r²SCAN, valence states, Sb, 2 atoms, 500 eV, 12×10×10 k-points: 1.0 min on 16 virtual CPU cores (AMD EPYC)
VASP, LAK, valence states, Sb, 2 atoms, 500 eV, 12×10×10 k-points: 2.5 min on 16 virtual CPU cores (AMD EPYC)
```
